# The melt: density, structure, diffusion, conductivity and viscosity: Sr2SnB12O21, polymorph F1

The nominal charges in Sr2SnB12O21 are Sr +2, Sn +2, B +3 and O -2.

Classical molecular dynamics of the melt in a learned interatomic potential, with diffusion from mean squared displacements and viscosity from the Green–Kubo relation. A melt has no memory of a polymorph, so this holds for the composition. The box holds 432 atoms for 82 ps, so the melt cannot part into two liquids or lose a gas as a real one might, and diffusion in so small a box is somewhat too slow. The nuclei are classical, and the potential has no explicit electrons.

A box of 432 atoms was melted at 2520 K and drawn out into a cube. Copies were run at 1.05, 1.2 and 1.35 times 1850 K, from which a slab of polymorph F1 showed signs of melting beside its melt in the runs on the crystal. The melting point may lie well below that. Each settled for 12 ps and was measured for 20 ps at zero pressure, and then ran for 50 ps at its mean volume with a weak thermostat. The time step was 2 fs.

A run is left out if it swelled to over 2.5 times the volume of the crystal at rest, as when something boils off, or if its volume drifted steadily by over 6% from the first three tenths of the measured stretch to the last three. So is any run hotter than one that swelled.

| T (K) | Volume over the crystal's | Drift (%) | Kept |
| --- | --- | --- | --- |
| 1940 | 1.71 ± 0.02 | 1.6 | yes |
| 2220 | 1.78 ± 0.04 | 5.9 | yes |
| 2500 | 1.92 ± 0.08 | -9.3 | no |

At 2220 K the volume still changed by over 3%, so the values there are rough.

## Density and heat capacity

The enthalpy is measured from the crystal at rest, whose volume is 8.35 Å³ per atom. Errors are from five blocks, and are doubled, since a melt's blocks are correlated. The density is 1.66054 × 21.101/V, where 21.101 is the mean atomic mass.

| T set (K) | T found (K) | Enthalpy (meV/atom) | V (Å³/atom) | Density (g/cm³) |
| --- | --- | --- | --- | --- |
| 1940 | 1956 | 707.4 ± 5.5 | 14.30 ± 0.18 | 2.451 ± 0.030 |
| 2220 | 2223 | 803.0 ± 21.5 | 14.85 ± 0.36 | 2.359 ± 0.057 |

A melt that is still settling, or boiling, shows a drift. These are successive tenths of each measured stretch, as the enthalpy and V.

| Tenth | 1940 K | 2220 K |
| --- | --- | --- |
| 1 | 695.9, 14.12 | 800.5, 14.65 |
| 2 | 704.0, 14.54 | 806.9, 14.49 |
| 3 | 698.5, 14.12 | 776.8, 14.48 |
| 4 | 708.9, 14.11 | 781.9, 14.61 |
| 5 | 703.7, 14.04 | 782.8, 14.51 |
| 6 | 708.8, 14.15 | 773.9, 14.67 |
| 7 | 710.3, 14.42 | 811.7, 14.94 |
| 8 | 718.5, 14.33 | 834.1, 15.38 |
| 9 | 719.6, 14.56 | 829.6, 15.41 |
| 10 | 706.3, 14.59 | 831.5, 15.38 |

A straight line's slope is Σ (T − T̄) y / Σ (T − T̄)², with the temperatures found, and its error is from the points' errors or their scatter, whichever is larger. With y = ln V the expansion is 5.07/35644 = 142 ± 101 × 10⁻⁶/K, and with y the enthalpy the heat capacity is 12750/35644 = 0.3577 meV/K per atom, or 4.15 ± 0.97 k.

## Structure

g(r) is the density of one element's atoms at a distance r from another's, over their mean density. It was gathered in steps of 0.05 Å, and is printed in steps of 0.1 Å from the first that isn't empty.

At 1940 K:

| r (Å) | B–B | B–O | B–Sr | B–Sn | O–O | O–Sr | O–Sn | Sr–Sr | Sr–Sn | Sn–Sn |
| --- | --- | --- | --- | --- | --- | --- | --- | --- | --- | --- |
| 1.15 | 0 | 0.17 | 0 | 0 | 0 | 0 | 0 | 0 | 0 | 0 |
| 1.25 | 0 | 4.43 | 0 | 0 | 0 | 0 | 0 | 0 | 0 | 0 |
| 1.35 | 0 | 13.23 | 0 | 0 | 0 | 0 | 0 | 0 | 0 | 0 |
| 1.45 | 0 | 9.11 | 0 | 0 | 0 | 0 | 0 | 0 | 0 | 0 |
| 1.55 | 0 | 2.79 | 0 | 0 | 0 | 0 | 0 | 0 | 0 | 0 |
| 1.65 | 0 | 0.67 | 0 | 0 | 0 | 0 | 0 | 0 | 0 | 0 |
| 1.75 | 0.02 | 0.17 | 0 | 0 | 0 | 0 | 0.03 | 0 | 0 | 0 |
| 1.85 | 0.07 | 0.07 | 0 | 0 | 0 | 0 | 0.40 | 0 | 0 | 0 |
| 1.95 | 0.07 | 0.04 | 0 | 0 | 0 | 0.01 | 1.63 | 0 | 0 | 0 |
| 2.05 | 0.16 | 0.03 | 0 | 0 | 0.09 | 0.09 | 2.65 | 0 | 0 | 0 |
| 2.15 | 0.39 | 0.04 | 0 | 0 | 0.63 | 0.51 | 2.47 | 0 | 0 | 0 |
| 2.25 | 1.07 | 0.05 | 0 | 0.02 | 2.21 | 1.29 | 1.69 | 0 | 0 | 0 |
| 2.35 | 2.23 | 0.08 | 0 | 0.04 | 3.70 | 2.13 | 1.17 | 0 | 0 | 0 |
| 2.45 | 3.22 | 0.15 | 0.02 | 0.18 | 3.44 | 2.38 | 0.79 | 0 | 0 | 0 |
| 2.55 | 3.20 | 0.23 | 0.07 | 0.33 | 1.94 | 2.35 | 0.70 | 0 | 0 | 0 |
| 2.65 | 2.21 | 0.40 | 0.19 | 0.48 | 0.88 | 2.07 | 0.60 | 0 | 0 | 0.08 |
| 2.75 | 1.20 | 0.56 | 0.51 | 0.81 | 0.58 | 1.73 | 0.55 | 0 | 0 | 0 |
| 2.85 | 0.50 | 0.71 | 0.85 | 1.04 | 0.56 | 1.40 | 0.64 | 0 | 0 | 0 |
| 2.95 | 0.26 | 0.82 | 1.31 | 1.37 | 0.56 | 1.18 | 0.61 | 0 | 0.02 | 0.19 |
| 3.05 | 0.26 | 0.93 | 1.62 | 1.63 | 0.62 | 1.07 | 0.68 | 0 | 0.10 | 0.40 |
| 3.15 | 0.28 | 0.98 | 1.97 | 1.71 | 0.67 | 0.88 | 0.72 | 0.03 | 0.19 | 0.44 |
| 3.25 | 0.34 | 1.09 | 2.11 | 1.64 | 0.68 | 0.83 | 0.84 | 0.14 | 0.36 | 0.67 |
| 3.35 | 0.46 | 1.17 | 2.16 | 1.46 | 0.72 | 0.78 | 0.83 | 0.18 | 0.74 | 0.92 |
| 3.45 | 0.54 | 1.36 | 2.24 | 1.31 | 0.71 | 0.74 | 0.84 | 0.30 | 1.07 | 0.87 |
| 3.55 | 0.61 | 1.53 | 2.06 | 1.06 | 0.74 | 0.75 | 0.88 | 0.50 | 1.43 | 0.99 |
| 3.65 | 0.65 | 1.51 | 1.82 | 1.05 | 0.77 | 0.82 | 0.92 | 0.75 | 1.70 | 1.07 |
| 3.75 | 0.75 | 1.30 | 1.60 | 1.00 | 0.81 | 0.83 | 1.03 | 1.04 | 1.75 | 1.52 |
| 3.85 | 0.84 | 1.03 | 1.30 | 1.01 | 0.85 | 0.88 | 1.09 | 1.09 | 1.74 | 1.48 |
| 3.95 | 0.93 | 0.85 | 1.22 | 1.01 | 0.91 | 0.97 | 1.14 | 1.43 | 1.78 | 1.02 |
| 4.05 | 0.99 | 0.81 | 1.10 | 0.98 | 0.97 | 1.02 | 1.18 | 1.22 | 1.79 | 1.30 |
| 4.15 | 1.05 | 0.81 | 0.90 | 0.94 | 1.08 | 1.09 | 1.25 | 1.29 | 1.64 | 1.11 |
| 4.25 | 1.12 | 0.81 | 0.89 | 1.01 | 1.12 | 1.18 | 1.28 | 1.38 | 1.59 | 0.91 |
| 4.35 | 1.18 | 0.84 | 0.85 | 1.00 | 1.19 | 1.29 | 1.23 | 1.26 | 1.80 | 0.92 |
| 4.45 | 1.18 | 0.85 | 0.83 | 1.03 | 1.23 | 1.31 | 1.13 | 1.21 | 1.32 | 1.13 |
| 4.55 | 1.20 | 0.87 | 0.79 | 1.00 | 1.24 | 1.29 | 1.10 | 1.21 | 1.29 | 0.98 |
| 4.65 | 1.21 | 0.90 | 0.81 | 0.97 | 1.22 | 1.27 | 1.00 | 1.16 | 1.19 | 0.91 |
| 4.75 | 1.21 | 0.92 | 0.85 | 1.03 | 1.13 | 1.21 | 0.96 | 0.98 | 1.25 | 0.85 |
| 4.85 | 1.16 | 0.96 | 0.86 | 1.01 | 1.04 | 1.11 | 0.96 | 1.06 | 1.12 | 0.63 |
| 4.95 | 1.10 | 0.99 | 0.88 | 1.05 | 0.97 | 1.03 | 1.01 | 0.86 | 1.01 | 0.58 |
| 5.05 | 1.01 | 1.02 | 0.94 | 1.00 | 0.94 | 0.95 | 0.96 | 0.94 | 0.95 | 0.84 |
| 5.15 | 0.94 | 1.06 | 0.93 | 1.04 | 0.92 | 0.93 | 0.97 | 0.80 | 0.89 | 0.93 |
| 5.25 | 0.92 | 1.08 | 0.97 | 1.09 | 0.94 | 0.89 | 0.94 | 0.77 | 0.78 | 0.73 |
| 5.35 | 0.90 | 1.09 | 1.03 | 1.02 | 0.93 | 0.84 | 0.96 | 0.73 | 0.94 | 1.05 |
| 5.45 | 0.91 | 1.11 | 1.02 | 1.04 | 0.95 | 0.85 | 0.97 | 0.83 | 0.86 | 0.83 |
| 5.55 | 0.93 | 1.11 | 1.08 | 1.02 | 0.95 | 0.85 | 0.98 | 0.77 | 1.02 | 0.85 |
| 5.65 | 0.93 | 1.11 | 1.04 | 0.98 | 0.95 | 0.88 | 1.00 | 0.62 | 0.98 | 0.77 |
| 5.75 | 0.93 | 1.08 | 1.01 | 0.97 | 0.97 | 0.88 | 0.99 | 0.91 | 0.99 | 0.88 |
| 5.85 | 0.97 | 1.07 | 1.01 | 0.96 | 0.98 | 0.91 | 0.97 | 0.93 | 0.97 | 0.81 |
| 5.95 | 1.00 | 1.04 | 1.01 | 0.93 | 0.98 | 0.92 | 0.98 | 0.87 | 0.98 | 1.05 |

At 2220 K:

| r (Å) | B–B | B–O | B–Sr | B–Sn | O–O | O–Sr | O–Sn | Sr–Sr | Sr–Sn | Sn–Sn |
| --- | --- | --- | --- | --- | --- | --- | --- | --- | --- | --- |
| 1.15 | 0 | 0.33 | 0 | 0 | 0 | 0 | 0 | 0 | 0 | 0 |
| 1.25 | 0 | 5.35 | 0 | 0 | 0 | 0 | 0 | 0 | 0 | 0 |
| 1.35 | 0 | 12.87 | 0 | 0 | 0 | 0 | 0 | 0 | 0 | 0 |
| 1.45 | 0 | 8.79 | 0 | 0 | 0 | 0 | 0 | 0 | 0 | 0 |
| 1.55 | 0 | 2.94 | 0 | 0 | 0 | 0 | 0 | 0 | 0 | 0 |
| 1.65 | 0 | 0.77 | 0 | 0 | 0 | 0 | 0 | 0 | 0 | 0 |
| 1.75 | 0.02 | 0.22 | 0 | 0 | 0 | 0 | 0.06 | 0 | 0 | 0 |
| 1.85 | 0.06 | 0.08 | 0 | 0 | 0 | 0 | 0.49 | 0 | 0 | 0 |
| 1.95 | 0.10 | 0.05 | 0 | 0 | 0.01 | 0.02 | 1.61 | 0 | 0 | 0 |
| 2.05 | 0.20 | 0.04 | 0 | 0 | 0.12 | 0.17 | 2.49 | 0 | 0 | 0 |
| 2.15 | 0.49 | 0.05 | 0 | 0 | 0.71 | 0.64 | 2.30 | 0 | 0 | 0 |
| 2.25 | 1.23 | 0.07 | 0 | 0.01 | 2.16 | 1.41 | 1.68 | 0 | 0 | 0 |
| 2.35 | 2.24 | 0.11 | 0 | 0.07 | 3.46 | 2.04 | 1.23 | 0 | 0 | 0 |
| 2.45 | 2.99 | 0.17 | 0.03 | 0.15 | 3.33 | 2.30 | 0.98 | 0 | 0 | 0 |
| 2.55 | 2.96 | 0.27 | 0.11 | 0.35 | 2.06 | 2.34 | 0.73 | 0 | 0 | 0 |
| 2.65 | 2.23 | 0.42 | 0.25 | 0.57 | 1.01 | 2.04 | 0.65 | 0 | 0 | 0.08 |
| 2.75 | 1.25 | 0.58 | 0.54 | 0.76 | 0.63 | 1.69 | 0.67 | 0 | 0 | 0 |
| 2.85 | 0.58 | 0.72 | 0.93 | 1.17 | 0.55 | 1.45 | 0.62 | 0 | 0.02 | 0 |
| 2.95 | 0.31 | 0.81 | 1.29 | 1.41 | 0.60 | 1.17 | 0.68 | 0 | 0.03 | 0.13 |
| 3.05 | 0.29 | 0.93 | 1.61 | 1.63 | 0.64 | 1.03 | 0.67 | 0.03 | 0.17 | 0.25 |
| 3.15 | 0.33 | 0.98 | 1.94 | 1.73 | 0.68 | 0.90 | 0.75 | 0.04 | 0.11 | 0.63 |
| 3.25 | 0.39 | 1.07 | 2.04 | 1.61 | 0.69 | 0.84 | 0.75 | 0.13 | 0.33 | 0.81 |
| 3.35 | 0.48 | 1.18 | 2.12 | 1.55 | 0.71 | 0.81 | 0.86 | 0.25 | 0.54 | 0.86 |
| 3.45 | 0.56 | 1.36 | 2.18 | 1.38 | 0.73 | 0.75 | 0.86 | 0.27 | 0.96 | 0.86 |
| 3.55 | 0.62 | 1.50 | 1.96 | 1.08 | 0.74 | 0.80 | 0.90 | 0.46 | 1.18 | 1.21 |
| 3.65 | 0.69 | 1.48 | 1.83 | 1.04 | 0.77 | 0.81 | 0.94 | 0.69 | 1.54 | 1.28 |
| 3.75 | 0.80 | 1.30 | 1.60 | 0.98 | 0.79 | 0.79 | 1.02 | 0.98 | 1.19 | 1.22 |
| 3.85 | 0.82 | 1.03 | 1.40 | 0.94 | 0.85 | 0.87 | 1.04 | 1.18 | 1.49 | 0.88 |
| 3.95 | 0.92 | 0.86 | 1.11 | 0.92 | 0.91 | 0.93 | 1.09 | 1.40 | 1.52 | 1.13 |
| 4.05 | 1.00 | 0.82 | 1.05 | 0.99 | 1.00 | 0.95 | 1.16 | 1.24 | 1.48 | 1.66 |
| 4.15 | 1.05 | 0.80 | 0.92 | 0.98 | 1.04 | 1.08 | 1.22 | 1.43 | 1.55 | 1.42 |
| 4.25 | 1.09 | 0.83 | 0.85 | 0.97 | 1.11 | 1.14 | 1.26 | 1.51 | 1.49 | 0.85 |
| 4.35 | 1.16 | 0.84 | 0.80 | 0.92 | 1.16 | 1.24 | 1.22 | 1.52 | 1.33 | 1.02 |
| 4.45 | 1.16 | 0.86 | 0.75 | 1.05 | 1.20 | 1.25 | 1.11 | 1.29 | 1.25 | 0.89 |
| 4.55 | 1.18 | 0.86 | 0.78 | 1.04 | 1.22 | 1.26 | 1.11 | 1.36 | 1.25 | 1.10 |
| 4.65 | 1.15 | 0.91 | 0.77 | 0.97 | 1.19 | 1.21 | 1.02 | 1.39 | 1.11 | 1.08 |
| 4.75 | 1.17 | 0.93 | 0.78 | 1.05 | 1.13 | 1.15 | 0.99 | 1.21 | 1.16 | 1.23 |
| 4.85 | 1.12 | 0.95 | 0.84 | 1.07 | 1.04 | 1.10 | 0.99 | 1.07 | 1.06 | 0.46 |
| 4.95 | 1.08 | 0.99 | 0.87 | 1.04 | 0.98 | 1.03 | 0.97 | 1.05 | 1.00 | 0.81 |
| 5.05 | 1.01 | 1.01 | 0.94 | 0.96 | 0.94 | 0.98 | 1.00 | 0.92 | 0.93 | 0.73 |
| 5.15 | 0.96 | 1.04 | 0.93 | 1.04 | 0.95 | 0.94 | 0.94 | 0.92 | 0.99 | 0.92 |
| 5.25 | 0.93 | 1.06 | 0.96 | 1.04 | 0.93 | 0.88 | 0.98 | 0.91 | 0.89 | 0.87 |
| 5.35 | 0.91 | 1.08 | 1.01 | 1.06 | 0.95 | 0.88 | 0.95 | 0.88 | 0.94 | 0.91 |
| 5.45 | 0.90 | 1.09 | 1.04 | 1.09 | 0.94 | 0.86 | 0.95 | 0.85 | 0.96 | 0.95 |
| 5.55 | 0.92 | 1.09 | 1.07 | 1.05 | 0.95 | 0.87 | 0.98 | 0.93 | 0.88 | 0.99 |
| 5.65 | 0.93 | 1.09 | 1.04 | 1.04 | 0.96 | 0.86 | 0.94 | 0.87 | 0.87 | 0.76 |
| 5.75 | 0.94 | 1.07 | 1.06 | 0.97 | 0.97 | 0.91 | 1.00 | 1.02 | 0.97 | 0.74 |
| 5.85 | 0.97 | 1.06 | 1.01 | 0.93 | 0.97 | 0.90 | 1.00 | 0.83 | 1.18 | 1.14 |
| 5.95 | 1.00 | 1.04 | 0.98 | 0.94 | 0.98 | 0.94 | 1.00 | 0.87 | 1.03 | 0.91 |

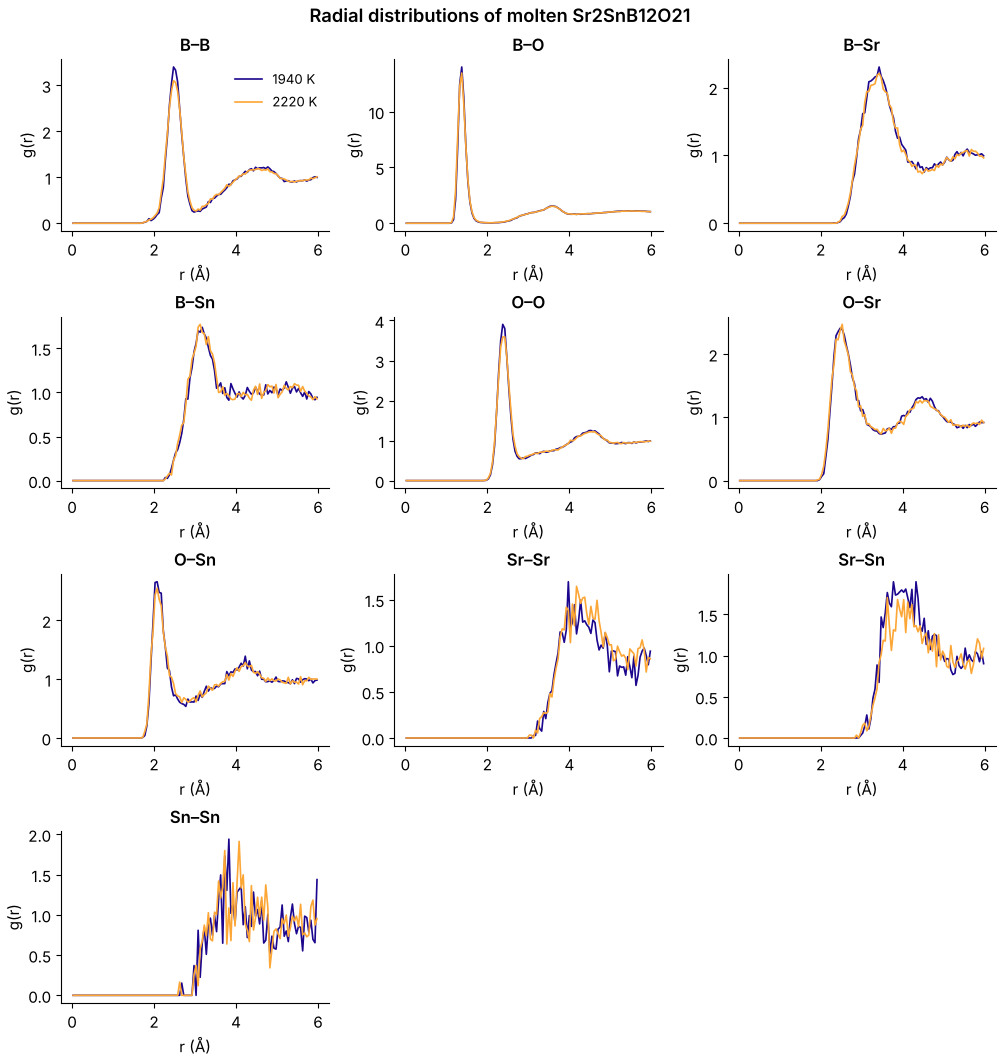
The radial distribution of each pair of elements in molten Sr2SnB12O21, at 1940 and 2220 K.

The number of neighbours is the integral of 4πr²ρ g(r) out to the minimum after the first peak, on the finer steps. A peak under 0.8 doesn't count, and a pair is left out unless g(r), smoothed, then falls to under 1 and under 0.6 of the peak within the range gathered.

| T (K) | Pair | Peak (Å) | Height | Minimum (Å) | Of the second round the first | Of the first round the second |
| --- | --- | --- | --- | --- | --- | --- |
| 1940 | B–B | 2.48 | 3.4 | 3.05 | 2.72 | 2.72 |
| 2220 | B–B | 2.48 | 3.1 | 3.05 | 2.63 | 2.63 |
| 1940 | B–O | 1.38 | 14.0 | 2.10 | 3.07 | 1.76 |
| 2220 | B–O | 1.38 | 13.5 | 2.10 | 3.02 | 1.73 |
| 1940 | B–Sr | 3.43 | 2.3 | 4.55 | 1.63 | 9.75 |
| 2220 | B–Sr | 3.43 | 2.2 | 4.50 | 1.50 | 9.00 |
| 1940 | B–Sn | 3.18 | 1.7 | 4.15 | 0.52 | 6.19 |
| 2220 | B–Sn | 3.12 | 1.8 | 3.95 | 0.42 | 5.09 |
| 1940 | O–O | 2.38 | 3.9 | 2.85 | 4.15 | 4.15 |
| 2220 | O–O | 2.38 | 3.6 | 2.90 | 4.13 | 4.13 |
| 1940 | O–Sr | 2.48 | 2.4 | 3.50 | 0.71 | 7.43 |
| 2220 | O–Sr | 2.53 | 2.5 | 3.50 | 0.69 | 7.19 |
| 1940 | O–Sn | 2.08 | 2.7 | 2.75 | 0.15 | 3.12 |
| 2220 | O–Sn | 2.08 | 2.5 | 2.85 | 0.16 | 3.31 |
| 1940 | Sr–Sr | 3.98 | 1.7 | 5.65 | 2.22 | 2.22 |
| 1940 | Sr–Sn | 4.08 | 1.8 | 5.25 | 1.18 | 2.36 |
| 2220 | Sr–Sn | 3.88 | 1.7 | 5.65 | 1.29 | 2.57 |
| 1940 | Sn–Sn | 3.83 | 1.9 | 4.95 | 0.74 | 0.74 |

## Diffusion

The mean squared displacement of B, in Å²:

| Time (ps) | 1940 K | 2220 K |
| --- | --- | --- |
| 0.1 | 0.34 | 0.43 |
| 0.2 | 0.67 | 0.87 |
| 0.3 | 0.91 | 1.19 |
| 0.4 | 1.09 | 1.45 |
| 0.7 | 1.44 | 2.01 |
| 1.2 | 1.83 | 2.69 |
| 1.9 | 2.32 | 3.53 |
| 3.1 | 3.04 | 4.86 |
| 5.0 | 4.06 | 6.91 |
| 7.5 | 5.48 | 9.33 |
| 10.0 | 7.02 | 11.73 |
| 12.5 | 8.64 | 13.47 |
| 15.0 | 9.83 | 16.39 |
| 17.5 | 11.27 | 18.43 |
| 20.0 | 12.63 | 20.44 |

The mean squared displacement of O, in Å²:

| Time (ps) | 1940 K | 2220 K |
| --- | --- | --- |
| 0.1 | 0.64 | 0.77 |
| 0.2 | 1.11 | 1.39 |
| 0.3 | 1.42 | 1.82 |
| 0.4 | 1.66 | 2.15 |
| 0.7 | 2.14 | 2.89 |
| 1.2 | 2.68 | 3.78 |
| 1.9 | 3.36 | 4.85 |
| 3.1 | 4.31 | 6.48 |
| 5.0 | 5.66 | 8.88 |
| 7.5 | 7.48 | 11.66 |
| 10.0 | 9.32 | 14.39 |
| 12.5 | 11.34 | 16.57 |
| 15.0 | 12.99 | 19.75 |
| 17.5 | 14.55 | 22.23 |
| 20.0 | 16.29 | 24.63 |

The mean squared displacement of Sr, in Å²:

| Time (ps) | 1940 K | 2220 K |
| --- | --- | --- |
| 0.1 | 0.38 | 0.43 |
| 0.2 | 0.88 | 1.03 |
| 0.3 | 1.25 | 1.49 |
| 0.4 | 1.54 | 1.88 |
| 0.7 | 2.19 | 2.83 |
| 1.2 | 2.99 | 4.10 |
| 1.9 | 4.01 | 5.77 |
| 3.1 | 5.71 | 8.56 |
| 5.0 | 7.89 | 12.53 |
| 7.5 | 10.61 | 17.36 |
| 10.0 | 13.46 | 21.52 |
| 12.5 | 15.61 | 26.35 |
| 15.0 | 18.54 | 31.26 |
| 17.5 | 19.78 | 36.46 |
| 20.0 | 22.50 | 40.58 |

The mean squared displacement of Sn, in Å²:

| Time (ps) | 1940 K | 2220 K |
| --- | --- | --- |
| 0.1 | 0.30 | 0.34 |
| 0.2 | 0.78 | 0.93 |
| 0.3 | 1.21 | 1.49 |
| 0.4 | 1.55 | 1.97 |
| 0.7 | 2.25 | 3.00 |
| 1.2 | 2.99 | 4.23 |
| 1.9 | 3.99 | 5.77 |
| 3.1 | 5.60 | 8.20 |
| 5.0 | 8.06 | 11.98 |
| 7.5 | 10.88 | 16.32 |
| 10.0 | 13.67 | 21.11 |
| 12.5 | 16.34 | 24.79 |
| 15.0 | 19.27 | 30.21 |
| 17.5 | 22.49 | 36.09 |
| 20.0 | 24.98 | 40.00 |

D is a sixth of the slope between a tenth and four tenths of the run, with an error from resampling the atoms. The table has it in 10⁻⁵ cm²/s, which is a tenth of an Å²/ps.

| Element | 1940 K | 2220 K |
| --- | --- | --- |
| B | 0.95 ± 0.07 | 1.51 ± 0.11 |
| O | 1.18 ± 0.06 | 1.76 ± 0.09 |
| Sr | 1.60 ± 0.19 | 3.14 ± 0.45 |
| Sn | 1.89 ± 0.27 | 3.16 ± 0.61 |

## Ionic conductivity

If the ions moved independently with their nominal charges, σ would be Σ N q² D / (V kT), which is 16.02 S/cm when q is in e, D in Å²/ps, V in Å³ and kT in eV. At 1940 K that is 16.02 × (144 × 3² × 0.0954 + 252 × 2² × 0.1183 + 24 × 2² × 0.1601 + 12 × 2² × 0.1894)/(6177 × 0.1672) = 4.15 S/cm. Ions that are bound in a complex move together and carry less. So the second value uses the growth of the squared total dipole, Σ q r, between 1 and 3 ps, in the place of 6 t Σ N q² D. Its error is from five blocks.

| T (K) | Independent (S/cm) | Dipole's growth over 6 t V (e²/Å ps) | Together (S/cm) |
| --- | --- | --- | --- |
| 1940 | 4.15 ± 0.17 | 8.56e-3 ± 9.33e-4 | 0.82 ± 0.09 |
| 2220 | 5.46 ± 0.23 | 1.06e-2 ± 2.08e-3 | 0.89 ± 0.17 |

## Viscosity

The viscosity is V/kT times the integral of a shear stress's correlation with itself. Five independent shear stresses were followed, each in two halves of the run, and the error is the standard error of those ten. The table has the integral in mPa s against its upper limit.

| Limit (ps) | 1940 K | 2220 K |
| --- | --- | --- |
| 0.2 | 1.54 ± 0.08 | 1.51 ± 0.11 |
| 0.4 | 2.13 ± 0.13 | 2.06 ± 0.21 |
| 0.6 | 2.69 ± 0.21 | 2.41 ± 0.31 |
| 0.8 | 3.07 ± 0.24 | 2.70 ± 0.41 |
| 1.0 | 3.39 ± 0.30 | 3.03 ± 0.52 |
| 1.2 | 3.53 ± 0.37 | 3.30 ± 0.59 |
| 1.4 | 3.82 ± 0.44 | 3.54 ± 0.65 |
| 1.6 | 4.04 ± 0.49 | 3.72 ± 0.72 |
| 1.8 | 4.23 ± 0.54 | 3.83 ± 0.81 |
| 2.0 | 4.28 ± 0.61 | 4.00 ± 0.90 |
| 2.2 | 4.48 ± 0.62 | 4.22 ± 0.97 |
| 2.4 | 4.66 ± 0.64 | 4.52 ± 1.06 |
| 2.6 | 4.77 ± 0.66 | 4.66 ± 1.17 |
| 2.8 | 4.88 ± 0.70 | 4.84 ± 1.24 |
| 3.0 | 4.95 ± 0.74 | 4.99 ± 1.34 |
| 3.2 | 4.95 ± 0.81 | 5.15 ± 1.42 |
| 3.4 | 4.89 ± 0.89 | 5.35 ± 1.50 |
| 3.6 | 4.98 ± 0.92 | 5.43 ± 1.60 |
| 3.8 | 5.03 ± 0.95 | 5.59 ± 1.66 |
| 4.0 | 5.26 ± 0.99 | 5.62 ± 1.73 |

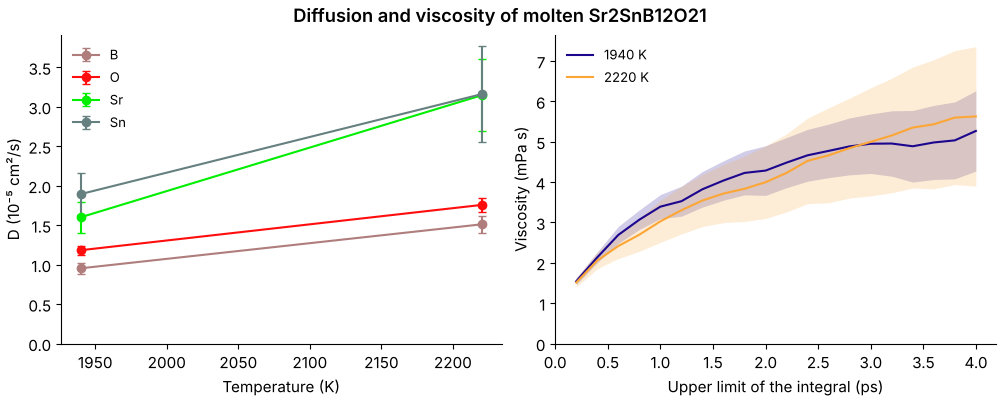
Each element's diffusion coefficient in molten Sr2SnB12O21 against temperature (left), and the Green–Kubo integral of its shear stress with its standard error (right). Its noise grows with the limit, so a viscosity is read from the first stretch that rises by under 15%, if there is one, and leaves out any later drift.

Noise grows with the limit, so the value taken is the mean over the first stretch, from 0.6, 1, 1.4 or 2 ps to twice that, in which the integral rises by under 15%. Half that stretch's change is added to its error in quadrature. Failing such a stretch the last is used, and gives only a lower limit if the rise is larger than the error. At 1940 K it is 4.83 ± 0.92 mPa s, from 2 to 4 ps. At 2220 K it is 4.94 ± 1.56 mPa s, from 2 to 4 ps.
